# Ion migration: VBSO3, polymorph S2

The nominal charges in VBSO3 are V +5, B +3, S -2 and O -2.

Barriers to a vacancy's hops by the climbing-image nudged elastic band, in a learned interatomic potential that is given the cell's charge. It asks whether any ion moves easily enough to conduct. Only single vacancies are followed. Interstitials, the cost of making a vacancy, its trapping by dopants, grain boundaries and electronic conduction are left out, and the nuclei are classical. No run with vacancies was made. No barrier was checked in DFT.

## The cell

The hops below are between the numbered atoms of the cell as the potential relaxed it.

Relaxed again in the learned potential, the cell has 24 atoms, with a = 5.971, b = 6.411 and c = 8.372 Å, α = 91.2°, β = 101.2° and γ = 109.6°. Its volume is 12.283 Å³ per atom, 0.3% more than in r²SCAN+rVV10. This is the smallest cell with its shortest edges, and all directions below refer to it.

| Atom | Element | x | y | z |
| --- | --- | --- | --- | --- |
| 1 | B | 0.9752 | 0.7473 | 0.1495 |
| 2 | B | 0.1445 | 0.6835 | 0.8152 |
| 3 | B | 0.0248 | 0.2527 | 0.8505 |
| 4 | B | 0.8555 | 0.3165 | 0.1848 |
| 5 | O | 0.7853 | 0.1180 | 0.8255 |
| 6 | O | 0.3864 | 0.8206 | 0.8868 |
| 7 | O | 0.2147 | 0.8820 | 0.1745 |
| 8 | O | 0.5923 | 0.4591 | 0.8406 |
| 9 | O | 0.6136 | 0.1794 | 0.1132 |
| 10 | O | 0.9103 | 0.5408 | 0.2024 |
| 11 | O | 0.7992 | 0.8225 | 0.0678 |
| 12 | O | 0.0234 | 0.2241 | 0.2364 |
| 13 | O | 0.2008 | 0.1775 | 0.9322 |
| 14 | O | 0.4077 | 0.5409 | 0.1594 |
| 15 | O | 0.9766 | 0.7759 | 0.7636 |
| 16 | O | 0.0897 | 0.4592 | 0.7976 |
| 17 | S | 0.5444 | 0.2694 | 0.4645 |
| 18 | S | 0.7009 | 0.9194 | 0.4239 |
| 19 | S | 0.4556 | 0.7306 | 0.5355 |
| 20 | S | 0.2991 | 0.0806 | 0.5761 |
| 21 | V | 0.3053 | 0.2162 | 0.1811 |
| 22 | V | 0.4989 | 0.1922 | 0.8617 |
| 23 | V | 0.6947 | 0.7838 | 0.8189 |
| 24 | V | 0.5011 | 0.8078 | 0.1383 |

## Hops of an O vacancy

Taking out one O ion leaves a cell of charge +2, by the nominal charges, and that was given to the potential. The box was 2×2×2 cells, with 192 sites and a width of 11.0 Å. All energies are differences at one charge. In P-1 the cell's 12 O sites are of 6 kinds, with 152 distinct hops of up to 6.5 Å. The shortest, and any others needed to join the sites, were calculated, 37 in all. A longer hop, or a way through another element's sites, can be easier, so the barriers below are upper bounds in that respect.

For each hop both ends were relaxed, and a band of seven images between them was relaxed with its highest image climbing to the saddle, until no nudged force was over 0.03 eV/Å. Each band follows, with the moving ion's fractional coordinates. Energies are measured from the lowest point of all the bands, which is the vacancy's lowest form and can lie between two sites. A band can settle on a ridge or fail to converge, so those that failed, and those within 0.25 eV of the highest crossing, were tried twice more from other starts. The lowest is kept.

Hop 1 takes the ion from the site of atom 16 in cell [1 0 0] to that of atom 15. At the highest image its neighbours are B at 1.26, V at 1.96, O at 2.45, O at 2.58, O at 2.91, O at 3.02 Å. The tries that converged had saddles at 2.827 and 2.827 eV.

| Path (Å) | x | y | z | Energy (eV) |
| --- | --- | --- | --- | --- |
| 0.00 | 1.060 | 0.464 | 0.791 | 1.997 |
| 1.36 | 1.052 | 0.477 | 0.782 | 2.000 |
| 2.80 | 1.059 | 0.445 | 0.760 | 1.265 |
| 4.24 | 1.017 | 0.499 | 0.818 | 1.620 |
| 5.68 | 0.966 | 0.650 | 0.779 | 1.395 |
| 7.13 | 0.959 | 0.730 | 0.744 | 0.474 |
| 8.56 | 0.962 | 0.720 | 0.760 | 2.827 |
| 9.15 | 0.967 | 0.717 | 0.774 | 2.181 |
| 9.75 | 0.965 | 0.710 | 0.784 | 2.087 |

Hop 2 takes the ion from the site of atom 16 in cell [0 0 0] to that of atom 13. At the highest image its neighbours are B at 1.31, V at 2.00, V at 2.10, O at 2.42, O at 2.64, O at 2.66 Å. The tries that converged had saddles at 2.830, 2.831 and 2.830 eV.

| Path (Å) | x | y | z | Energy (eV) |
| --- | --- | --- | --- | --- |
| 0.00 | 0.107 | 0.467 | 0.755 | 1.525 |
| 0.70 | 0.133 | 0.452 | 0.801 | 1.630 |
| 1.40 | 0.165 | 0.415 | 0.840 | 2.108 |
| 2.08 | 0.191 | 0.348 | 0.859 | 2.101 |
| 2.76 | 0.207 | 0.283 | 0.899 | 1.532 |
| 3.44 | 0.216 | 0.231 | 0.934 | 1.379 |
| 4.12 | 0.211 | 0.219 | 0.931 | 2.830 |
| 4.66 | 0.209 | 0.220 | 0.929 | 2.179 |
| 5.22 | 0.209 | 0.217 | 0.930 | 2.086 |

Hop 3 takes the ion from the site of atom 13 in cell [1 0 0] to that of atom 5. At the highest image its neighbours are B at 1.25, O at 2.52, V at 2.52, V at 2.58, O at 2.60, O at 2.74 Å. The tries that converged had saddles at 3.095 and 2.599 eV.

| Path (Å) | x | y | z | Energy (eV) |
| --- | --- | --- | --- | --- |
| 0.00 | 1.179 | 0.181 | 0.926 | 2.196 |
| 0.35 | 1.158 | 0.185 | 0.920 | 2.230 |
| 0.68 | 1.120 | 0.184 | 0.918 | 2.367 |
| 1.01 | 1.074 | 0.179 | 0.915 | 2.525 |
| 1.34 | 1.025 | 0.170 | 0.906 | 2.599 |
| 1.82 | 0.954 | 0.154 | 0.882 | 2.439 |
| 2.32 | 0.885 | 0.144 | 0.858 | 2.017 |
| 2.81 | 0.825 | 0.134 | 0.831 | 1.623 |
| 3.30 | 0.786 | 0.124 | 0.810 | 1.525 |

Hop 4 takes the ion from the site of atom 16 in cell [1 0 0] to that of atom 5. At the highest image its neighbours are B at 1.24, B at 2.10, O at 2.50, O at 2.55, O at 2.58, V at 2.81 Å.

| Path (Å) | x | y | z | Energy (eV) |
| --- | --- | --- | --- | --- |
| 0.00 | 1.064 | 0.446 | 0.795 | 3.093 |
| 0.93 | 1.060 | 0.460 | 0.782 | 2.491 |
| 1.85 | 1.057 | 0.467 | 0.809 | 2.306 |
| 2.78 | 0.959 | 0.395 | 0.827 | 3.127 |
| 4.34 | 0.805 | 0.184 | 0.809 | 1.637 |
| 5.91 | 0.774 | 0.066 | 0.815 | 0.188 |
| 7.54 | 0.780 | 0.127 | 0.800 | 1.260 |
| 9.17 | 0.811 | 0.176 | 0.821 | 2.107 |
| 10.84 | 0.799 | 0.156 | 0.829 | 2.087 |

Hop 5 takes the ion from the site of atom 15 in cell [−1 0 0] to that of atom 6. At the highest image its neighbours are B at 1.33, V at 1.88, O at 2.33, O at 2.60, O at 2.73, O at 2.91 Å. The tries that converged had saddles at 3.017, 3.017 and 3.024 eV.

| Path (Å) | x | y | z | Energy (eV) |
| --- | --- | --- | --- | --- |
| 0.00 | 0.015 | 0.786 | 0.794 | 3.017 |
| 0.82 | 0.029 | 0.798 | 0.791 | 2.109 |
| 1.66 | 0.001 | 0.774 | 0.758 | 1.793 |
| 2.52 | 0.076 | 0.781 | 0.820 | 1.932 |
| 3.37 | 0.202 | 0.793 | 0.858 | 2.108 |
| 4.22 | 0.323 | 0.802 | 0.877 | 1.491 |
| 5.08 | 0.377 | 0.812 | 0.884 | 1.277 |
| 5.94 | 0.366 | 0.823 | 0.884 | 2.003 |
| 6.79 | 0.379 | 0.821 | 0.887 | 1.996 |

Hop 6 takes the ion from the site of atom 16 in cell [0 0 0] to that of atom 6. At the highest image its neighbours are B at 1.36, B at 1.37, O at 2.33, O at 2.37, O at 2.38, O at 2.95 Å. The tries that converged had saddles at 3.017 and 3.016 eV.

| Path (Å) | x | y | z | Energy (eV) |
| --- | --- | --- | --- | --- |
| 0.00 | 0.094 | 0.453 | 0.789 | 3.016 |
| 1.28 | 0.082 | 0.416 | 0.746 | 1.825 |
| 2.54 | 0.159 | 0.501 | 0.840 | 2.176 |
| 3.82 | 0.302 | 0.648 | 0.870 | 2.254 |
| 5.10 | 0.370 | 0.754 | 0.886 | 0.406 |
| 6.38 | 0.393 | 0.803 | 0.883 | 0.227 |
| 7.66 | 0.388 | 0.775 | 0.886 | 1.478 |
| 8.95 | 0.368 | 0.744 | 0.883 | 2.098 |
| 10.24 | 0.374 | 0.759 | 0.891 | 2.087 |

Hop 7 takes the ion from the site of atom 11 in cell [0 0 1] to that of atom 6. At the highest image its neighbours are V at 1.75, V at 1.88, B at 2.33, O at 2.63, O at 2.64, O at 2.68 Å. The tries that converged had saddles at 3.252, 3.254 and 3.252 eV.

| Path (Å) | x | y | z | Energy (eV) |
| --- | --- | --- | --- | --- |
| 0.00 | 0.788 | 0.820 | 1.062 | 3.014 |
| 0.68 | 0.784 | 0.820 | 1.060 | 2.306 |
| 1.38 | 0.785 | 0.822 | 1.059 | 1.828 |
| 2.07 | 0.781 | 0.812 | 1.057 | 1.935 |
| 2.76 | 0.721 | 0.822 | 1.029 | 3.252 |
| 3.61 | 0.606 | 0.827 | 0.983 | 3.045 |
| 4.46 | 0.506 | 0.850 | 0.936 | 2.585 |
| 5.31 | 0.420 | 0.816 | 0.898 | 2.438 |
| 6.16 | 0.393 | 0.821 | 0.888 | 1.525 |

Hop 8 takes the ion from the site of atom 6 in cell [0 −1 0] to that of atom 5. At the highest image its neighbours are V at 1.81, V at 1.83, B at 2.56, O at 2.60, O at 2.69, O at 2.86 Å.

| Path (Å) | x | y | z | Energy (eV) |
| --- | --- | --- | --- | --- |
| 0.00 | 0.401 | -0.170 | 0.882 | 0.422 |
| 0.92 | 0.400 | -0.173 | 0.874 | 0.824 |
| 1.85 | 0.481 | -0.115 | 0.889 | 1.153 |
| 2.76 | 0.531 | -0.074 | 0.873 | 1.739 |
| 3.66 | 0.566 | -0.044 | 0.858 | 3.328 |
| 4.56 | 0.671 | 0.033 | 0.827 | 3.487 |
| 5.46 | 0.769 | 0.108 | 0.828 | 1.874 |
| 6.37 | 0.778 | 0.118 | 0.825 | 2.014 |
| 7.28 | 0.781 | 0.118 | 0.826 | 3.015 |

Hop 10 takes the ion from the site of atom 14 in cell [0 0 0] to that of atom 11. At the highest image its neighbours are V at 1.61, O at 2.52, O at 2.62, O at 2.63, B at 2.65, V at 2.74 Å. The tries that converged had saddles at 2.160, 2.161 and 2.161 eV.

| Path (Å) | x | y | z | Energy (eV) |
| --- | --- | --- | --- | --- |
| 0.00 | 0.425 | 0.557 | 0.153 | 1.525 |
| 0.52 | 0.449 | 0.564 | 0.152 | 1.566 |
| 1.04 | 0.489 | 0.579 | 0.147 | 1.683 |
| 1.55 | 0.551 | 0.619 | 0.128 | 2.016 |
| 2.06 | 0.613 | 0.666 | 0.109 | 2.160 |
| 2.62 | 0.676 | 0.717 | 0.089 | 2.035 |
| 3.17 | 0.733 | 0.729 | 0.094 | 0.734 |
| 3.71 | 0.757 | 0.758 | 0.076 | 0.058 |
| 4.25 | 0.769 | 0.785 | 0.067 | 0.001 |

Hop 11 takes the ion from the site of atom 14 in cell [0 0 0] to that of atom 12. At the highest image its neighbours are V at 1.65, V at 1.97, O at 2.72, O at 2.73, O at 2.78, O at 2.80 Å. The tries that converged had saddles at 1.997 and 2.038 eV.

| Path (Å) | x | y | z | Energy (eV) |
| --- | --- | --- | --- | --- |
| 0.00 | 0.391 | 0.536 | 0.159 | 1.997 |
| 0.65 | 0.388 | 0.532 | 0.158 | 1.326 |
| 1.30 | 0.360 | 0.524 | 0.162 | 1.309 |
| 1.94 | 0.295 | 0.467 | 0.175 | 1.676 |
| 2.56 | 0.214 | 0.405 | 0.183 | 1.977 |
| 3.17 | 0.139 | 0.384 | 0.178 | 1.404 |
| 3.76 | 0.080 | 0.328 | 0.178 | 0.146 |
| 4.35 | 0.064 | 0.290 | 0.198 | 0.042 |
| 4.94 | 0.046 | 0.260 | 0.223 | 0.000 |

Hop 12 takes the ion from the site of atom 9 in cell [0 1 1] to that of atom 6. At the highest image its neighbours are V at 1.85, V at 1.85, O at 2.48, O at 2.48, O at 2.54, O at 2.54 Å. The tries that converged had saddles at 3.131, 3.131 and 3.133 eV.

| Path (Å) | x | y | z | Energy (eV) |
| --- | --- | --- | --- | --- |
| 0.00 | 0.608 | 1.175 | 1.107 | 3.019 |
| 0.98 | 0.606 | 1.170 | 1.106 | 1.961 |
| 1.96 | 0.610 | 1.166 | 1.106 | 2.123 |
| 2.94 | 0.537 | 1.096 | 1.067 | 2.658 |
| 3.93 | 0.500 | 1.000 | 1.000 | 3.131 |
| 4.89 | 0.465 | 0.906 | 0.934 | 2.661 |
| 5.87 | 0.391 | 0.835 | 0.895 | 2.138 |
| 6.85 | 0.395 | 0.830 | 0.894 | 1.962 |
| 7.84 | 0.392 | 0.825 | 0.893 | 3.020 |

Hop 13 takes the ion from the site of atom 11 in cell [0 0 1] to that of atom 8. At the highest image its neighbours are V at 1.64, V at 2.58, O at 2.60, O at 2.67, O at 2.68, B at 2.75 Å. The tries that converged had saddles at 2.091, 2.091 and 2.094 eV.

| Path (Å) | x | y | z | Energy (eV) |
| --- | --- | --- | --- | --- |
| 0.00 | 0.784 | 0.818 | 1.050 | 0.001 |
| 0.90 | 0.778 | 0.798 | 1.046 | 0.085 |
| 1.81 | 0.775 | 0.772 | 1.037 | 0.144 |
| 2.71 | 0.757 | 0.686 | 1.011 | 1.189 |
| 3.61 | 0.692 | 0.635 | 0.950 | 2.091 |
| 4.06 | 0.667 | 0.583 | 0.919 | 1.953 |
| 4.52 | 0.638 | 0.536 | 0.885 | 1.675 |
| 4.98 | 0.611 | 0.504 | 0.852 | 1.550 |
| 5.43 | 0.609 | 0.479 | 0.857 | 1.525 |

Hop 14 takes the ion from the site of atom 8 in cell [0 0 0] to that of atom 5. At the highest image its neighbours are V at 1.61, O at 2.69, O at 2.72, B at 2.75, B at 2.87, O at 2.96 Å. The tries that converged had saddles at 2.387 and 2.384 eV.

| Path (Å) | x | y | z | Energy (eV) |
| --- | --- | --- | --- | --- |
| 0.00 | 0.619 | 0.433 | 0.842 | 2.195 |
| 0.30 | 0.636 | 0.421 | 0.842 | 2.206 |
| 0.60 | 0.658 | 0.396 | 0.842 | 2.278 |
| 0.89 | 0.675 | 0.366 | 0.842 | 2.358 |
| 1.19 | 0.691 | 0.334 | 0.841 | 2.384 |
| 1.93 | 0.751 | 0.284 | 0.846 | 2.173 |
| 2.68 | 0.792 | 0.213 | 0.841 | 0.489 |
| 3.42 | 0.789 | 0.142 | 0.830 | 0.078 |
| 4.15 | 0.787 | 0.129 | 0.828 | 0.002 |

Hop 15 takes the ion from the site of atom 13 in cell [0 1 −1] to that of atom 7. At the highest image its neighbours are V at 1.80, V at 2.03, O at 2.28, V at 2.44, O at 2.47, O at 2.64 Å.

| Path (Å) | x | y | z | Energy (eV) |
| --- | --- | --- | --- | --- |
| 0.00 | 0.201 | 1.175 | -0.053 | 0.421 |
| 0.87 | 0.200 | 1.173 | -0.053 | 0.502 |
| 1.75 | 0.207 | 1.140 | -0.037 | 1.855 |
| 2.62 | 0.243 | 1.080 | 0.007 | 2.905 |
| 3.48 | 0.252 | 1.056 | 0.022 | 4.536 |
| 4.17 | 0.254 | 0.995 | 0.075 | 4.396 |
| 4.86 | 0.218 | 0.943 | 0.108 | 3.343 |
| 5.54 | 0.208 | 0.904 | 0.145 | 1.701 |
| 6.23 | 0.215 | 0.893 | 0.168 | 1.525 |

Hop 16 takes the ion from the site of atom 9 in cell [0 0 1] to that of atom 5. At the highest image its neighbours are B at 1.40, V at 1.92, B at 2.23, O at 2.36, O at 2.39, O at 2.70 Å.

| Path (Å) | x | y | z | Energy (eV) |
| --- | --- | --- | --- | --- |
| 0.00 | 0.616 | 0.178 | 1.117 | 3.095 |
| 1.13 | 0.608 | 0.177 | 1.119 | 2.386 |
| 2.25 | 0.657 | 0.176 | 1.068 | 2.777 |
| 3.37 | 0.772 | 0.219 | 0.997 | 3.703 |
| 4.21 | 0.843 | 0.273 | 0.967 | 2.595 |
| 5.05 | 0.812 | 0.209 | 0.918 | 2.947 |
| 5.89 | 0.788 | 0.137 | 0.857 | 1.980 |
| 6.73 | 0.786 | 0.117 | 0.828 | 2.095 |
| 7.57 | 0.789 | 0.117 | 0.826 | 3.018 |

Hop 17 takes the ion from the site of atom 12 in cell [0 1 0] to that of atom 7. At the highest image its neighbours are V at 1.59, O at 2.44, B at 2.51, S at 2.74, O at 2.74, S at 2.87 Å.

| Path (Å) | x | y | z | Energy (eV) |
| --- | --- | --- | --- | --- |
| 0.00 | 0.019 | 1.221 | 0.239 | 3.094 |
| 0.94 | 0.017 | 1.206 | 0.236 | 3.134 |
| 1.89 | 0.017 | 1.208 | 0.233 | 2.364 |
| 2.84 | 0.014 | 1.212 | 0.230 | 2.208 |
| 3.76 | 0.085 | 1.158 | 0.242 | 4.249 |
| 4.68 | 0.145 | 1.063 | 0.246 | 4.438 |
| 5.75 | 0.153 | 0.947 | 0.224 | 2.315 |
| 6.82 | 0.216 | 0.888 | 0.183 | 1.283 |
| 7.90 | 0.215 | 0.889 | 0.178 | 1.996 |

Hop 18 takes the ion from the site of atom 13 in cell [0 1 0] to that of atom 6. At the highest image its neighbours are V at 1.82, V at 2.11, V at 2.23, O at 2.29, O at 2.44, O at 2.72 Å.

| Path (Å) | x | y | z | Energy (eV) |
| --- | --- | --- | --- | --- |
| 0.00 | 0.209 | 1.191 | 0.934 | 3.017 |
| 1.00 | 0.208 | 1.189 | 0.932 | 1.945 |
| 2.00 | 0.198 | 1.158 | 0.920 | 1.910 |
| 3.00 | 0.252 | 1.103 | 0.931 | 4.267 |
| 4.02 | 0.294 | 1.010 | 0.963 | 4.500 |
| 4.81 | 0.342 | 0.941 | 0.935 | 4.195 |
| 5.60 | 0.346 | 0.878 | 0.906 | 3.511 |
| 6.38 | 0.370 | 0.836 | 0.889 | 1.810 |
| 7.16 | 0.401 | 0.822 | 0.888 | 1.525 |

Hop 19 takes the ion from the site of atom 14 in cell [0 0 1] to that of atom 6. At the highest image its neighbours are V at 1.64, V at 1.97, O at 2.68, O at 2.69, O at 2.70, O at 2.83 Å. The tries that converged had saddles at 3.017, 3.019 and 3.018 eV.

| Path (Å) | x | y | z | Energy (eV) |
| --- | --- | --- | --- | --- |
| 0.00 | 0.399 | 0.535 | 1.154 | 3.017 |
| 0.91 | 0.403 | 0.542 | 1.157 | 2.024 |
| 1.81 | 0.402 | 0.550 | 1.151 | 1.793 |
| 2.72 | 0.355 | 0.576 | 1.082 | 2.066 |
| 3.65 | 0.344 | 0.654 | 1.005 | 2.353 |
| 4.59 | 0.327 | 0.688 | 0.941 | 1.258 |
| 5.53 | 0.376 | 0.775 | 0.901 | 0.384 |
| 6.47 | 0.390 | 0.832 | 0.886 | 0.078 |
| 7.43 | 0.392 | 0.843 | 0.885 | 0.000 |

Hop 21 takes the ion from the site of atom 13 in cell [0 0 −1] to that of atom 12. At the highest image its neighbours are B at 1.36, V at 1.84, O at 2.33, O at 2.37, O at 2.50, B at 2.66 Å. The tries that converged had saddles at 2.241, 2.240 and 2.241 eV.

| Path (Å) | x | y | z | Energy (eV) |
| --- | --- | --- | --- | --- |
| 0.00 | 0.199 | 0.181 | -0.070 | 1.997 |
| 1.19 | 0.185 | 0.193 | -0.049 | 1.422 |
| 2.37 | 0.088 | 0.234 | 0.017 | 2.240 |
| 3.05 | 0.038 | 0.262 | 0.043 | 1.553 |
| 3.72 | 0.011 | 0.277 | 0.064 | 0.930 |
| 4.40 | 0.022 | 0.258 | 0.081 | 1.689 |
| 5.11 | 0.026 | 0.237 | 0.134 | 1.750 |
| 5.82 | 0.022 | 0.225 | 0.205 | 1.641 |
| 6.55 | 0.018 | 0.222 | 0.249 | 1.525 |

Hop 22 takes the ion from the site of atom 8 in cell [0 0 0] to that of atom 6. At the highest image its neighbours are V at 1.64, V at 1.96, O at 2.71, O at 2.71, O at 2.72, O at 2.76 Å. The tries that converged had saddles at 3.017, 3.017 and 3.016 eV.

| Path (Å) | x | y | z | Energy (eV) |
| --- | --- | --- | --- | --- |
| 0.00 | 0.598 | 0.457 | 0.839 | 3.016 |
| 0.93 | 0.607 | 0.460 | 0.839 | 2.001 |
| 1.86 | 0.594 | 0.488 | 0.836 | 1.898 |
| 2.80 | 0.562 | 0.495 | 0.831 | 1.968 |
| 3.74 | 0.499 | 0.533 | 0.834 | 2.344 |
| 4.69 | 0.420 | 0.602 | 0.832 | 2.150 |
| 5.64 | 0.393 | 0.689 | 0.872 | 0.833 |
| 6.59 | 0.386 | 0.772 | 0.886 | 0.180 |
| 7.53 | 0.387 | 0.839 | 0.887 | 0.001 |

Hop 24 takes the ion from the site of atom 13 in cell [1 1 −1] to that of atom 11. At the highest image its neighbours are V at 1.79, V at 1.79, O at 2.48, O at 2.48, O at 2.60, O at 2.60 Å.

| Path (Å) | x | y | z | Energy (eV) |
| --- | --- | --- | --- | --- |
| 0.00 | 1.202 | 1.171 | -0.064 | 1.525 |
| 1.32 | 1.192 | 1.168 | -0.072 | 1.145 |
| 2.62 | 1.144 | 1.137 | -0.085 | 3.235 |
| 3.92 | 1.144 | 1.071 | -0.052 | 3.855 |
| 5.22 | 0.998 | 1.000 | 0.000 | 4.652 |
| 6.53 | 0.853 | 0.928 | 0.053 | 3.832 |
| 7.83 | 0.854 | 0.863 | 0.086 | 3.195 |
| 9.13 | 0.806 | 0.832 | 0.072 | 1.142 |
| 10.46 | 0.797 | 0.829 | 0.063 | 1.525 |

Hop 29 takes the ion from the site of atom 13 in cell [0 0 0] to that of atom 5. At the highest image its neighbours are V at 1.56, O at 2.49, O at 2.49, O at 2.54, O at 2.74, S at 2.77 Å.

| Path (Å) | x | y | z | Energy (eV) |
| --- | --- | --- | --- | --- |
| 0.00 | 0.189 | 0.192 | 0.940 | 0.421 |
| 1.63 | 0.201 | 0.180 | 0.918 | 0.996 |
| 3.27 | 0.230 | 0.147 | 0.826 | 2.869 |
| 4.90 | 0.386 | 0.099 | 0.780 | 4.841 |
| 6.71 | 0.624 | 0.057 | 0.788 | 3.767 |
| 8.53 | 0.738 | 0.090 | 0.791 | 3.051 |
| 10.34 | 0.757 | 0.101 | 0.792 | 1.286 |
| 12.17 | 0.781 | 0.119 | 0.820 | 1.203 |
| 14.00 | 0.794 | 0.122 | 0.817 | 1.525 |

Hop 31 takes the ion from the site of atom 14 in cell [0 −1 0] to that of atom 9. At the highest image its neighbours are V at 1.58, O at 2.28, V at 2.41, S at 2.72, O at 2.72, B at 2.81 Å.

| Path (Å) | x | y | z | Energy (eV) |
| --- | --- | --- | --- | --- |
| 0.00 | 0.400 | -0.471 | 0.161 | 3.018 |
| 1.05 | 0.411 | -0.453 | 0.166 | 3.161 |
| 2.09 | 0.452 | -0.407 | 0.183 | 4.143 |
| 3.13 | 0.517 | -0.304 | 0.223 | 4.916 |
| 4.18 | 0.531 | -0.194 | 0.227 | 5.416 |
| 5.23 | 0.524 | -0.072 | 0.226 | 5.639 |
| 6.67 | 0.602 | 0.133 | 0.206 | 4.107 |
| 8.09 | 0.594 | 0.195 | 0.140 | 1.390 |
| 9.53 | 0.610 | 0.201 | 0.111 | 0.001 |

A hop's forward barrier is its saddle less its start, and its backward one the saddle less its end. The last column is the furthest that any other atom ends from where it began, which is large when the hop rearranges its surroundings.

| Hop | Length (Å) | Start (eV) | Saddle (eV) | End (eV) | Forward (eV) | Back (eV) | Steps | Others move (Å) |
| --- | --- | --- | --- | --- | --- | --- | --- | --- |
| 1 | 2.35 | 1.997 | 2.827 | 2.087 | 0.830 | 0.740 | 287 | 0.43 |
| 2 | 2.36 | 1.525 | 2.830 | 2.086 | 1.305 | 0.744 | 157 | 0.91 |
| 3 | 2.36 | 2.196 | 2.599 | 1.525 | 0.403 | 1.074 | 72 | 1.31 |
| 4 | 2.38 | 3.093 | 3.127 | 2.087 | 0.035 | 1.041 | 285 | 0.46 |
| 5 | 2.38 | 3.017 | 3.017 | 1.996 | 0.000 | 1.021 | 207 | 0.24 |
| 6 | 2.39 | 3.016 | 3.016 | 2.087 | 0.000 | 0.929 | 302 | 0.47 |
| 7 | 2.63 | 3.014 | 3.252 | 1.525 | 0.238 | 1.727 | 186 | 0.97 |
| 8 | 2.65 | 0.422 | 3.487 | 3.015 | 3.066 | 0.472 | 204 | 1.36 |
| 9 | 2.68 | did not converge |  |  |  |  |  |  |
| 10 | 2.69 | 1.525 | 2.160 | 0.001 | 0.634 | 2.159 | 164 | 0.90 |
| 11 | 2.70 | 1.997 | 1.997 | 0.000 | 0.000 | 1.997 | 116 | 0.94 |
| 12 | 2.73 | 3.019 | 3.131 | 3.020 | 0.112 | 0.111 | 163 | 0.26 |
| 13 | 2.74 | 0.001 | 2.091 | 1.525 | 2.090 | 0.566 | 357 | 1.24 |
| 14 | 2.80 | 2.195 | 2.384 | 0.002 | 0.189 | 2.383 | 230 | 0.85 |
| 15 | 2.81 | 0.421 | 4.536 | 1.525 | 4.114 | 3.011 | 271 | 1.37 |
| 16 | 2.86 | 3.095 | 3.703 | 3.018 | 0.608 | 0.685 | 145 | 0.35 |
| 17 | 2.87 | 3.094 | 4.438 | 1.996 | 1.344 | 2.442 | 287 | 0.35 |
| 18 | 2.90 | 3.017 | 4.500 | 1.525 | 1.482 | 2.975 | 293 | 0.91 |
| 19 | 2.94 | 3.017 | 3.017 | 0.000 | 0.000 | 3.016 | 201 | 0.97 |
| 20 | 2.95 | did not converge |  |  |  |  |  |  |
| 21 | 2.99 | 1.997 | 2.240 | 1.525 | 0.244 | 0.715 | 307 | 0.87 |
| 22 | 3.02 | 3.016 | 3.016 | 0.001 | 0.000 | 3.015 | 293 | 0.86 |
| 23 | 3.06 | did not converge |  |  |  |  |  |  |
| 24 | 3.12 | 1.525 | 4.652 | 1.525 | 3.127 | 3.127 | 320 | 0.98 |
| 25 | 3.18 | did not converge |  |  |  |  |  |  |
| 26 | 3.18 | did not converge |  |  |  |  |  |  |
| 27 | 3.42 | did not converge |  |  |  |  |  |  |
| 28 | 3.82 | did not converge |  |  |  |  |  |  |
| 29 | 3.90 | 0.421 | 4.841 | 1.525 | 4.420 | 3.316 | 378 | 1.30 |
| 30 | 3.90 | did not converge |  |  |  |  |  |  |
| 31 | 3.91 | 3.018 | 5.639 | 0.001 | 2.622 | 5.638 | 200 | 0.81 |
| 32 | 3.94 | did not converge |  |  |  |  |  |  |
| 33 | 3.95 | did not converge |  |  |  |  |  |  |
| 34 | 4.00 | did not converge |  |  |  |  |  |  |
| 35 | 4.04 | did not converge |  |  |  |  |  |  |
| 36 | 4.06 | did not converge |  |  |  |  |  |  |
| 37 | 4.80 | did not converge |  |  |  |  |  |  |

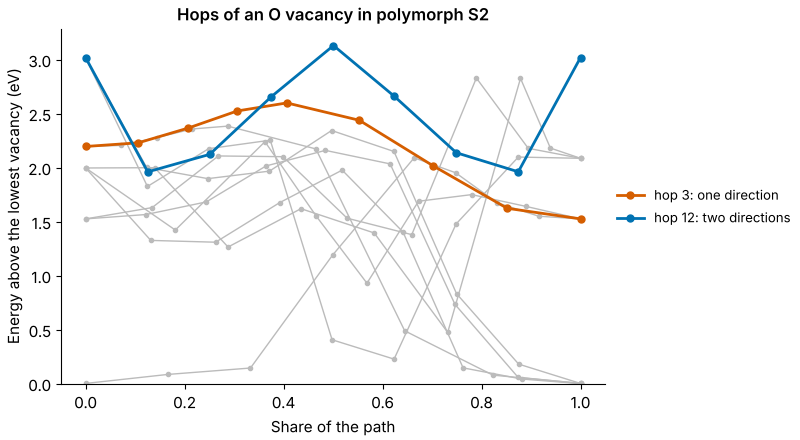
The energy along the ten lowest hops of an O vacancy in polymorph S2, and 1 more that opens a way across, with a point for each image of the band. The coloured ones are those that first open a way across the crystal.

The ends also give a vacancy's energy on each kind of site. Where the lowest and highest differ, the vacancy can relax in more than one way.

| Atoms | Lowest end (eV) | Highest end (eV) |
| --- | --- | --- |
| 8 and 14 | 0.000 | 0.002 |
| 5 and 7 | 0.421 | 3.095 |
| 11 and 13 | 1.525 | 1.525 |
| 12 and 15 | 1.996 | 1.997 |
| 10 and 16 | 2.086 | 2.087 |
| 6 and 9 | 3.014 | 3.020 |

An easy hop may only rattle a vacancy between two sites. So the hops and their copies under the symmetry were added in order of their saddles, until they joined a site to its own image in another cell. That saddle, measured from the lowest vacancy, is the barrier to crossing the crystal.

| Crosses | Barrier (eV) | Set by hop |
| --- | --- | --- |
| along [1 0 0] | 2.599 | 3 |
| within the (0 0 1) planes | 3.131 | 12 |

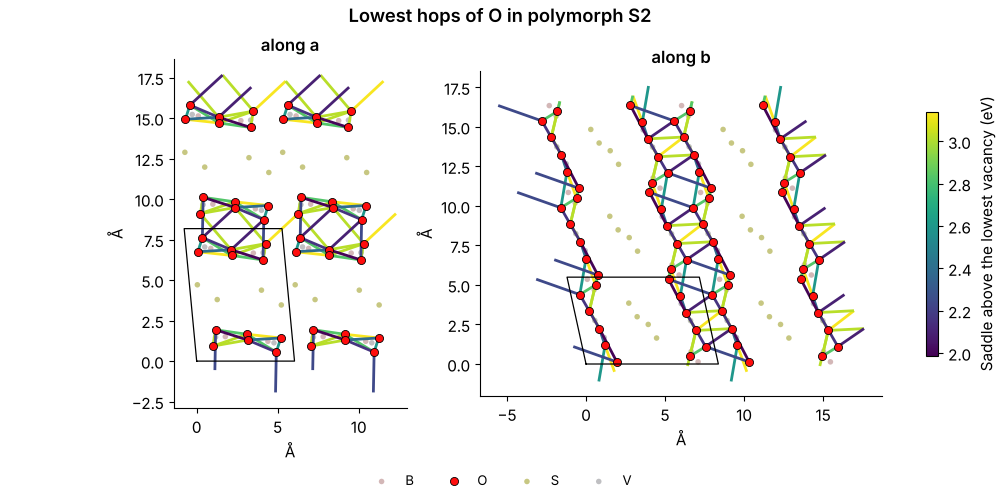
The O sites of polymorph S2 (outlined) and the hops between them whose saddles lie at most 3.13 eV above the lowest vacancy, drawn as straight lines and coloured by that height. They cross the crystal within the (0 0 1) planes. The black outline is the smallest cell (a, b, c = 5.97, 6.41, 8.37 Å; α, β, γ = 91°, 101°, 110°), whose axes needn't be the conventional cell's. Hops that overlap in projection may lie at different depths.

A vacancy's strain and charge reach its images, so the limiting hops were found again in 3×3×2 cells (432 sites, 16.4 Å wide). The largest of the changes in a hop's forward barrier, its backward barrier and its saddle's height above the band's lowest point is taken as the error, or 0.01 eV if it's less.

| Hop | The band's energies in the larger box (eV) | Forward and back there (eV) | In the first box (eV) |
| --- | --- | --- | --- |
| 3 | 0.000, 0.031, 0.183, -0.468, -0.199, -0.204, -1.056, -0.878, -0.525 | 0.183, 0.708 | 0.403, 1.074 |
| 12 | 0.000, 0.006, -0.880, 0.136, 0.489, 0.000, -0.595, -0.681, 0.000 | 0.489, 0.489 | 0.112, 0.111 |

In hops 3 and 12 the difference between the ends, or the band's dip below its start, changes by over 0.1 eV, so the vacancy relaxed differently in the larger box.

An O vacancy crosses the crystal along [1 0 0] over 2.60 ± 0.37 eV and within the (0 0 1) planes over 3.13 ± 0.38 eV. The error is the change in the limiting hop's own barrier in a larger box,
  though a way in more directions may need an earlier row's hop too, and share its error. It leaves out any change in that hop's height above the lowest vacancy, and the potential's own error. The barrier in the third direction isn't known, as the bands that would join the sites that way did not converge. Of the 37 bands, 14 did not converge and are left out, so an easier way may exist.

With no vacancies put in, no diffusion of O through the framework was resolved in 40 ps at up to 1500 K.

No run with vacancies was made.

In the bands of O the potential warned, for 99% of the configurations, that its answers are less reliable.

Further known sources of error: forms, sites, paths or phases that the search missed.
